# The search for the structures of Np4P3Cl7

The nominal charges in Np4P3Cl7 are Np +4, P -3 and Cl -1. A search relaxed 13393 starts, in cells of up to 56 atoms, and found 1167 distinct states, numbered from the lowest. These energies come from the open learned potential PET-OMat (pet-omat-s v1.0.0), an open potential that learned PBE, not from DFT, and are for static structures at zero pressure. They are in meV per atom above the lowest state. A structure is given by its space group, its conventional cell in Å and degrees, and one atom of each site, with its Wyckoff position and fractional coordinates. Wave vectors and meshes refer to the primitive cell that was calculated, which isn't always the one printed. An atom's neighbours are those within 1.2 times the distance of its nearest, with each distance scaled by the two atoms' covalent radii, and any within the sum of those radii.

## The course of the search

Of the states, 13 lie within 5 meV/atom of the lowest, 23 within 10, 157 within 25, 439 within 50 and 727 within 100. After the first search, 3 more lineages each began from starts of their own, and then all were merged. Before the merger the first search ended at 0.0 meV/atom, and the others at +4.3, +25.9 and +6.0. No start reached the lowest state directly: it came from changing or reordering another, so a lower state may well exist. Within 50 meV/atom of it, starts reached 439 states, 244 of them only once and 36 twice. By the Chao1 estimate about 801 more in that range were missed.

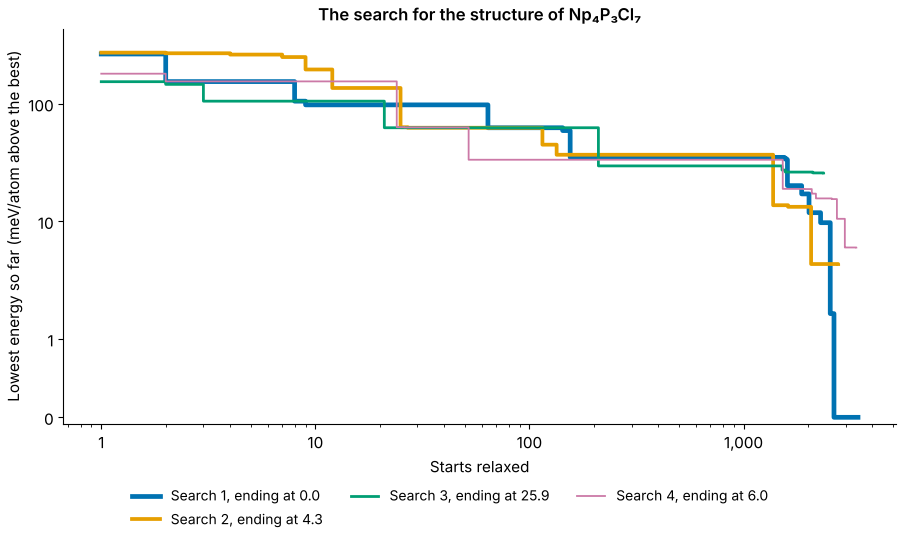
The lowest energy against the number of starts in 4 independent searches, which ended at 0.0, 4.3, 25.9 and 6.0 meV/atom above the lowest state. They were then merged, and 1,320 more starts, not shown, found nothing lower. The energy axis is linear up to 1 meV/atom and logarithmic above.

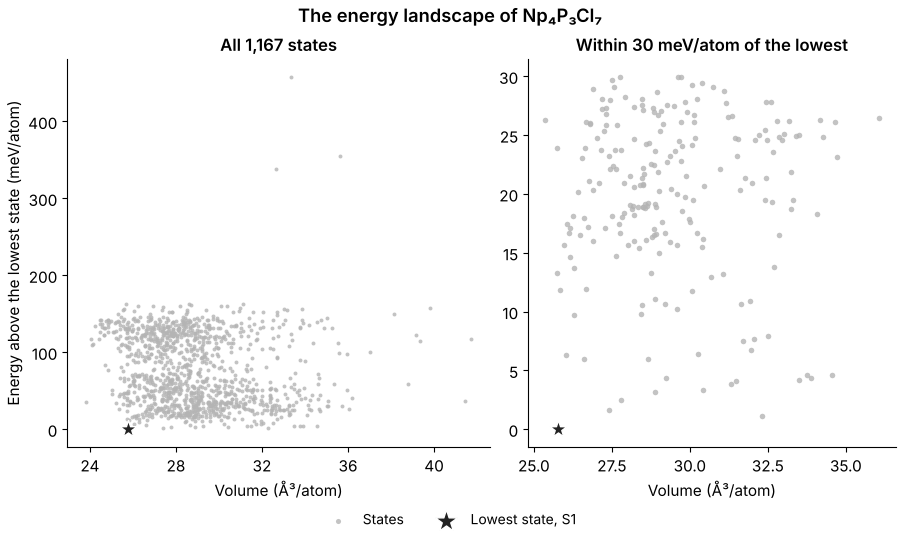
The energy and volume of the 1,167 states that the search relaxed fully, of which 212 lie within 30 meV/atom of the lowest. The lowest, S1, has space group P1 and 25.76 Å³/atom. Only the lower starts were followed to the end, so high states are under-counted.

## The low-lying structures

S1, with 28 atoms in the cell that was calculated:
P1; a 7.886, b 7.938, c 13.949, α 75.8, β 73.6, γ 60.2
Np 0.190 0.583 0.537
Np 0.836 0.981 0.350
Np 0.668 0.019 0.650
Np 0.647 0.177 0.028
Np 0.810 0.417 0.463
Np 0.333 0.981 0.350
Np 0.164 0.019 0.650
Np 0.353 0.822 0.971
P 0.000 0.000 0.500
P 0.805 0.721 0.529
P 0.554 0.280 0.471
P 0.499 0.000 0.500
P 0.445 0.721 0.529
P 0.195 0.279 0.471
Cl 0.562 0.048 0.880
Cl 0.011 0.748 0.730
Cl 0.989 0.252 0.270
Cl 0.438 0.951 0.120
Cl 0.240 0.697 0.323
Cl 0.760 0.303 0.677
Cl 0.712 0.499 0.000
Cl 0.010 0.048 0.880
Cl 0.481 0.774 0.766
Cl 0.520 0.226 0.234
Cl 0.990 0.951 0.120
Cl 0.745 0.717 0.293
Cl 0.255 0.283 0.707
Cl 0.289 0.500 0.000
Np has 7 to 9 P/Cl at 2.70–3.12 Å; P–P contacts of 2.38–2.39 Å.
Volume 25.76 Å³/atom. Energy 0.0 meV/atom.
By those neighbours, the Np polyhedra share corners, edges and faces with one another and form a three-dimensional network. All the bonds between cations and anions together form a three-dimensional network.

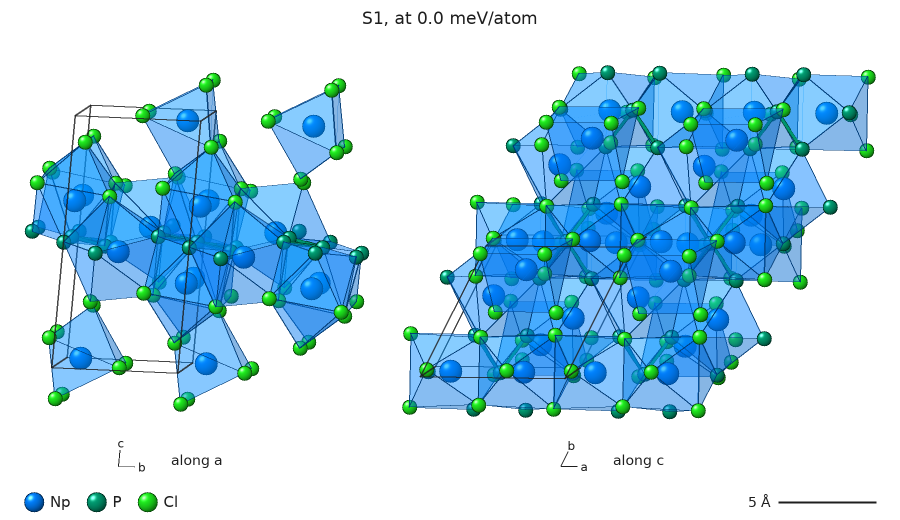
S1, at 0.0 meV/atom, seen along a (left) and along c (right), with its conventional cell outlined. Polyhedra are drawn round Np.

S2, with 42 atoms in the cell that was calculated:
P1; a 3.865, b 13.387, c 26.605, α 99.3, β 92.9, γ 90.3
Np 0.083 0.609 0.176
Np 0.100 0.910 0.210
Np 0.134 0.747 0.312
Np 0.048 0.773 0.071
Np 0.847 0.092 0.536
Np 0.888 0.321 0.641
Np 0.896 0.056 0.677
Np 0.335 0.361 0.484
Np 0.446 0.266 0.810
Np 0.487 0.494 0.916
Np 0.000 0.225 0.968
Np 0.438 0.532 0.775
P 0.556 0.638 0.098
P 0.606 0.753 0.235
P 0.577 0.779 0.153
P 0.360 0.250 0.564
P 0.376 0.135 0.616
P 0.929 0.367 0.757
P 0.405 0.221 0.695
P 0.974 0.338 0.888
P 0.957 0.453 0.836
Cl 0.527 0.829 0.009
Cl 0.514 0.379 0.001
Cl 0.608 0.052 0.227
Cl 0.578 0.461 0.171
Cl 0.067 0.969 0.115
Cl 0.116 0.553 0.275
Cl 0.518 0.144 0.024
Cl 0.821 0.208 0.451
Cl 0.138 0.947 0.317
Cl 0.399 0.477 0.665
Cl 0.324 0.993 0.476
Cl 0.817 0.442 0.427
Cl 0.860 0.928 0.585
Cl 0.861 0.458 0.553
Cl 0.658 0.742 0.382
Cl 0.931 0.656 0.750
Cl 0.011 0.597 0.980
Cl 0.935 0.110 0.787
Cl 0.473 0.659 0.868
Cl 0.473 0.129 0.898
Cl 0.402 0.931 0.703
Np has 6 to 10 P/Cl at 2.62–3.22 Å; P–P contacts of 2.19–2.27 Å.
Volume 32.30 Å³/atom. Energy +1.1 meV/atom.
By those neighbours, the Np polyhedra share corners, edges and faces with one another and form chains. All the bonds between cations and anions together form chains.

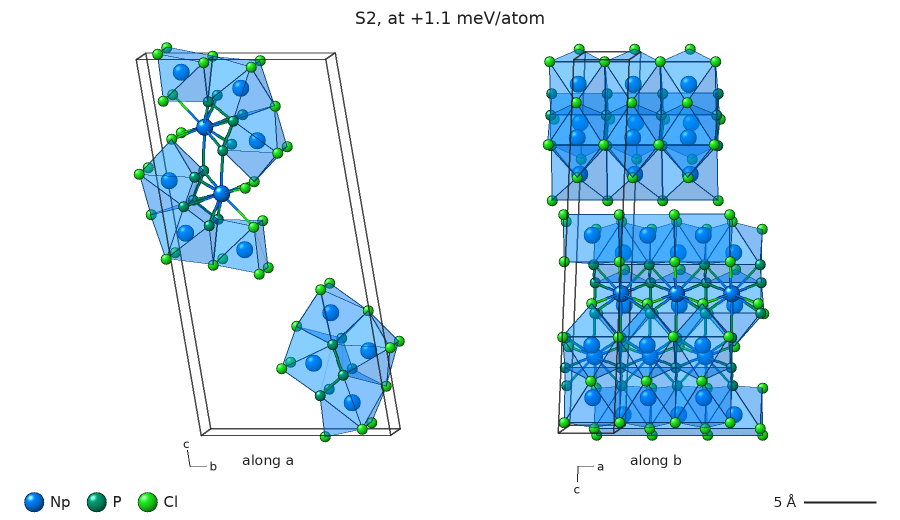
S2, at +1.1 meV/atom, seen along a (left) and along b (right), with its conventional cell outlined. Polyhedra are drawn round Np where four to nine neighbours enclose it.

S3, with 28 atoms in the cell that was calculated:
P1; a 3.870, b 11.218, c 17.777, α 83.9, β 89.8, γ 90.0
Np 0.979 0.361 0.632
Np 0.480 0.736 0.555
Np 0.476 0.640 0.765
Np 0.478 0.976 0.690
Np 0.478 0.863 0.131
Np 0.979 0.238 0.055
Np 0.976 0.142 0.265
Np 0.977 0.478 0.190
P 0.978 0.608 0.651
P 0.978 0.793 0.683
P 0.980 0.921 0.581
P 0.478 0.110 0.151
P 0.478 0.295 0.182
P 0.479 0.423 0.080
Cl 0.975 0.563 0.867
Cl 0.480 0.471 0.530
Cl 0.481 0.221 0.946
Cl 0.477 0.381 0.744
Cl 0.977 0.125 0.744
Cl 0.476 0.852 0.832
Cl 0.480 0.195 0.586
Cl 0.475 0.065 0.366
Cl 0.980 0.973 0.029
Cl 0.981 0.719 0.446
Cl 0.977 0.883 0.244
Cl 0.477 0.627 0.244
Cl 0.975 0.354 0.332
Cl 0.979 0.697 0.086
Np has 8 or 9 P/Cl at 2.72–3.15 Å; P–P contacts of 2.19–2.21 Å.
Volume 27.40 Å³/atom. Energy +1.6 meV/atom.
By those neighbours, the Np polyhedra share corners, edges and faces with one another and form sheets. All the bonds between cations and anions together form sheets.

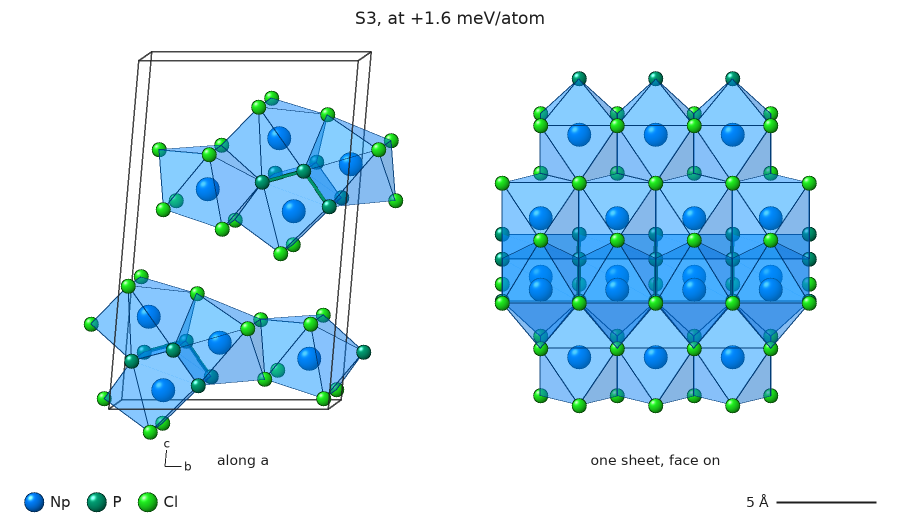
S3, at +1.6 meV/atom, seen along a (left) and as one sheet, face on (right), with its conventional cell outlined. Polyhedra are drawn round Np.

S4, with 28 atoms in the cell that was calculated:
P1; a 3.865, b 11.227, c 18.011, α 84.4, β 89.5, γ 90.0
Np 0.262 0.646 0.371
Np 0.758 0.273 0.448
Np 0.767 0.363 0.240
Np 0.765 0.030 0.315
Np 0.506 0.141 0.871
Np 0.004 0.767 0.946
Np 0.013 0.858 0.739
Np 0.010 0.525 0.814
P 0.263 0.398 0.353
P 0.264 0.213 0.322
P 0.260 0.086 0.423
P 0.508 0.893 0.852
P 0.509 0.708 0.821
P 0.505 0.581 0.921
Cl 0.271 0.438 0.140
Cl 0.758 0.537 0.472
Cl 0.499 0.785 0.054
Cl 0.768 0.624 0.260
Cl 0.267 0.880 0.262
Cl 0.770 0.151 0.175
Cl 0.760 0.812 0.418
Cl 0.518 0.934 0.639
Cl 0.002 0.031 0.971
Cl 0.253 0.290 0.555
Cl 0.011 0.118 0.759
Cl 0.512 0.374 0.761
Cl 0.017 0.646 0.674
Cl 0.004 0.307 0.917
Np has 8 or 9 P/Cl at 2.72–3.13 Å; P–P contacts of 2.19–2.21 Å.
Volume 27.78 Å³/atom. Energy +2.5 meV/atom.
By those neighbours, the Np polyhedra share corners, edges and faces with one another and form sheets. All the bonds between cations and anions together form sheets.

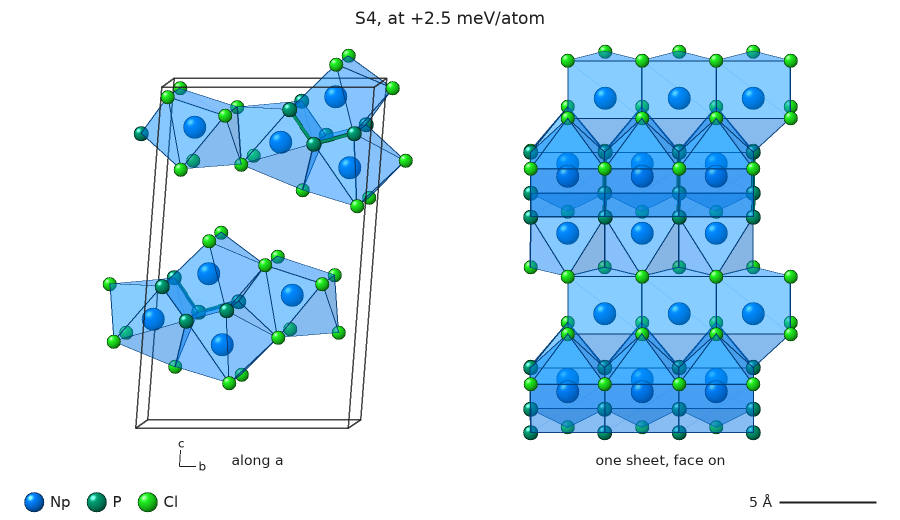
S4, at +2.5 meV/atom, seen along a (left) and as one sheet, face on (right), with its conventional cell outlined. Polyhedra are drawn round Np.

S5, with 28 atoms in the cell that was calculated:
P1; a 3.868, b 11.219, c 18.836, α 81.9, β 88.5, γ 90.0
Np 0.008 0.349 0.623
Np 0.518 0.727 0.549
Np 0.492 0.621 0.749
Np 0.501 0.960 0.677
Np 0.584 0.883 0.148
Np 0.093 0.261 0.075
Np 0.068 0.155 0.274
Np 0.077 0.494 0.203
P 0.006 0.595 0.641
P 0.002 0.778 0.670
P 0.015 0.912 0.573
P 0.582 0.128 0.166
P 0.578 0.312 0.196
P 0.591 0.446 0.099
Cl 0.980 0.540 0.845
Cl 0.521 0.464 0.526
Cl 0.606 0.252 0.972
Cl 0.494 0.362 0.730
Cl 0.994 0.106 0.729
Cl 0.483 0.829 0.812
Cl 0.514 0.185 0.579
Cl 0.555 0.071 0.371
Cl 0.097 0.998 0.051
Cl 0.032 0.717 0.446
Cl 0.070 0.896 0.255
Cl 0.571 0.640 0.254
Cl 0.060 0.362 0.338
Cl 0.090 0.719 0.104
Np has 8 or 9 P/Cl at 2.71–3.14 Å; P–P contacts of 2.19–2.21 Å.
Volume 28.89 Å³/atom. Energy +3.1 meV/atom.
By those neighbours, the Np polyhedra share corners, edges and faces with one another and form sheets. All the bonds between cations and anions together form sheets.

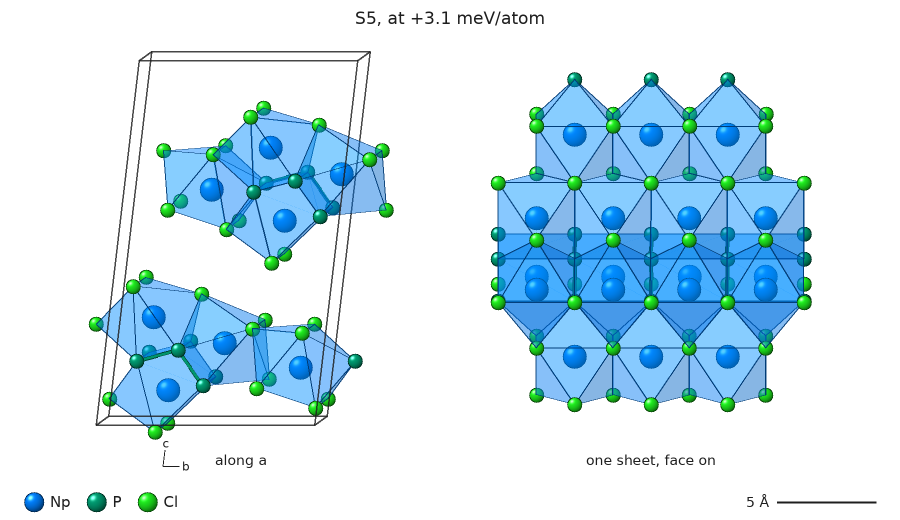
S5, at +3.1 meV/atom, seen along a (left) and as one sheet, face on (right), with its conventional cell outlined. Polyhedra are drawn round Np.

S6, with 28 atoms in the cell that was calculated:
P1; a 3.867, b 11.218, c 19.775, α 96.6, β 92.1, γ 90.0
Np 0.519 0.648 0.343
Np 0.032 0.302 0.412
Np 0.997 0.323 0.223
Np 0.010 0.014 0.291
Np 0.991 0.977 0.893
Np 0.504 0.631 0.962
Np 0.469 0.650 0.772
Np 0.482 0.342 0.841
P 0.516 0.396 0.326
P 0.511 0.199 0.297
P 0.528 0.107 0.389
P 0.988 0.724 0.875
P 0.983 0.527 0.848
P 0.000 0.435 0.939
Cl 0.481 0.365 0.131
Cl 0.036 0.575 0.436
Cl 0.021 0.685 0.060
Cl 0.001 0.590 0.242
Cl 0.502 0.846 0.242
Cl 0.987 0.088 0.163
Cl 0.027 0.831 0.385
Cl 0.952 0.690 0.681
Cl 0.508 0.903 0.985
Cl 0.550 0.355 0.510
Cl 0.472 0.917 0.791
Cl 0.973 0.173 0.792
Cl 0.458 0.415 0.713
Cl 0.499 0.160 0.935
Np has 8 or 9 P/Cl at 2.71–3.14 Å; P–P contacts of 2.19–2.21 Å.
Volume 30.41 Å³/atom. Energy +3.3 meV/atom.
By those neighbours, the Np polyhedra share corners, edges and faces with one another and form sheets. All the bonds between cations and anions together form sheets.

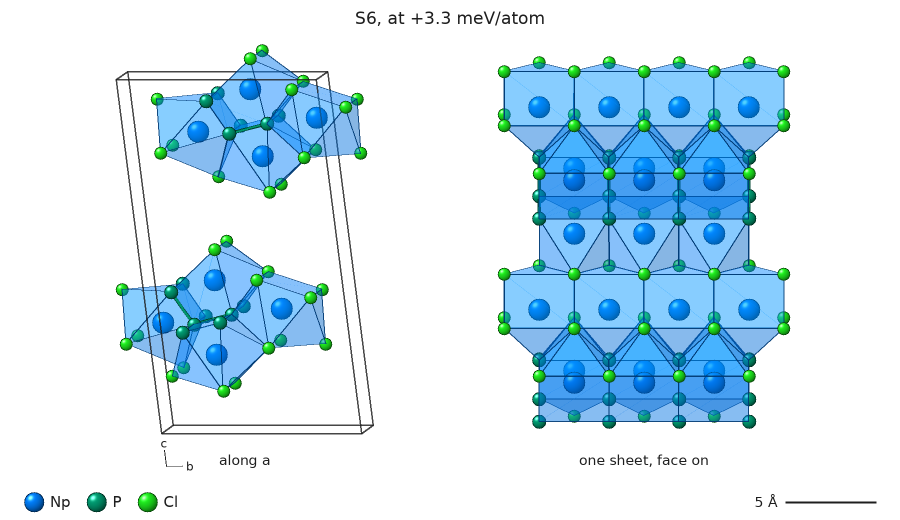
S6, at +3.3 meV/atom, seen along a (left) and as one sheet, face on (right), with its conventional cell outlined. Polyhedra are drawn round Np.

S7, with 42 atoms in the cell that was calculated:
P1; a 3.887, b 12.121, c 28.118, α 95.5, β 93.9, γ 90.4
Np 0.034 0.560 0.163
Np 0.054 0.268 0.217
Np 0.099 0.536 0.296
Np 0.987 0.288 0.081
Np 0.722 0.438 0.536
Np 0.780 0.332 0.659
Np 0.783 0.641 0.651
Np 0.212 0.102 0.532
Np 0.358 0.596 0.801
Np 0.415 0.458 0.923
Np 0.422 0.764 0.923
Np 0.352 0.280 0.803
P 0.498 0.458 0.095
P 0.563 0.460 0.227
P 0.525 0.357 0.155
P 0.243 0.312 0.584
P 0.260 0.488 0.611
P 0.838 0.431 0.768
P 0.300 0.496 0.691
P 0.898 0.612 0.883
P 0.877 0.435 0.848
Cl 0.459 0.171 0.031
Cl 0.455 0.636 0.995
Cl 0.564 0.132 0.243
Cl 0.529 0.713 0.146
Cl 0.010 0.119 0.137
Cl 0.079 0.710 0.247
Cl 0.943 0.902 0.959
Cl 0.690 0.220 0.482
Cl 0.104 0.326 0.316
Cl 0.299 0.203 0.702
Cl 0.190 0.468 0.471
Cl 0.690 0.954 0.496
Cl 0.735 0.664 0.555
Cl 0.748 0.087 0.605
Cl 0.631 0.605 0.358
Cl 0.845 0.124 0.796
Cl 0.944 0.392 0.986
Cl 0.835 0.713 0.751
Cl 0.396 0.236 0.896
Cl 0.380 0.829 0.837
Cl 0.288 0.798 0.654
Np has 6 to 10 P/Cl at 2.61–3.20 Å; P–P contacts of 2.18–2.27 Å.
Volume 31.32 Å³/atom. Energy +3.8 meV/atom.
By those neighbours, the Np polyhedra share corners, edges and faces with one another and form chains. All the bonds between cations and anions together form chains.

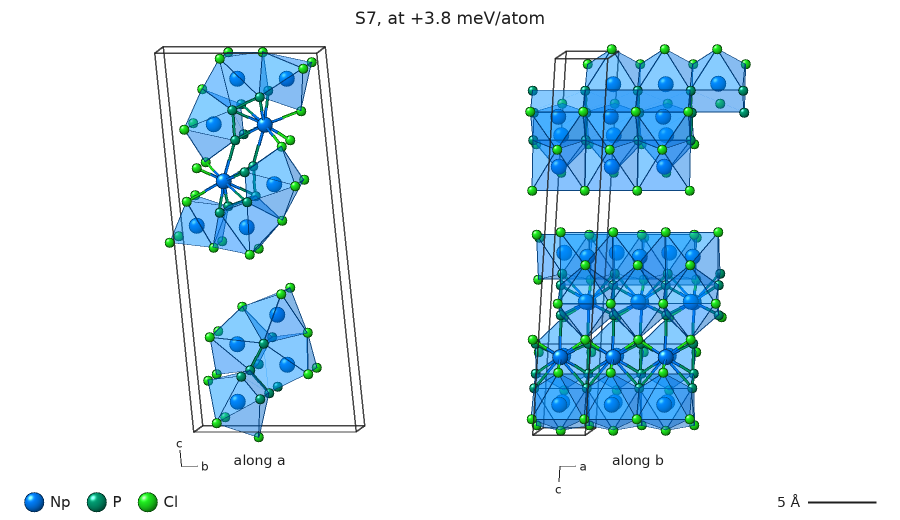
S7, at +3.8 meV/atom, seen along a (left) and along b (right), with its conventional cell outlined. Polyhedra are drawn round Np where four to nine neighbours enclose it.

S8, with 42 atoms in the cell that was calculated:
P1; a 3.885, b 12.693, c 27.299, α 100.9, β 90.1, γ 90.3
Np 0.995 0.602 0.176
Np 0.001 0.920 0.217
Np 0.998 0.741 0.311
Np 0.997 0.782 0.078
Np 0.979 0.115 0.536
Np 0.985 0.333 0.652
Np 0.979 0.043 0.667
Np 0.484 0.417 0.506
Np 0.486 0.235 0.814
Np 0.491 0.481 0.927
Np 0.487 0.202 0.950
Np 0.491 0.523 0.792
P 0.494 0.638 0.102
P 0.497 0.752 0.237
P 0.497 0.784 0.158
P 0.483 0.277 0.574
P 0.479 0.142 0.615
P 0.987 0.352 0.768
P 0.483 0.215 0.696
P 0.988 0.301 0.899
P 0.989 0.427 0.849
Cl 0.497 0.847 0.021
Cl 0.492 0.391 0.013
Cl 0.503 0.070 0.237
Cl 0.491 0.445 0.167
Cl 0.000 0.988 0.127
Cl 0.994 0.537 0.270
Cl 0.986 0.116 0.998
Cl 0.981 0.261 0.464
Cl 0.002 0.953 0.321
Cl 0.489 0.493 0.685
Cl 0.476 0.024 0.472
Cl 0.986 0.518 0.459
Cl 0.975 0.927 0.571
Cl 0.987 0.503 0.578
Cl 0.498 0.730 0.379
Cl 0.993 0.659 0.774
Cl 0.994 0.603 0.986
Cl 0.982 0.078 0.773
Cl 0.493 0.656 0.883
Cl 0.483 0.057 0.869
Cl 0.476 0.904 0.682
Np has 6 to 10 P/Cl at 2.61–3.21 Å; P–P contacts of 2.18–2.27 Å.
Volume 31.47 Å³/atom. Energy +4.1 meV/atom.
By those neighbours, the Np polyhedra share corners, edges and faces with one another and form chains. All the bonds between cations and anions together form chains.

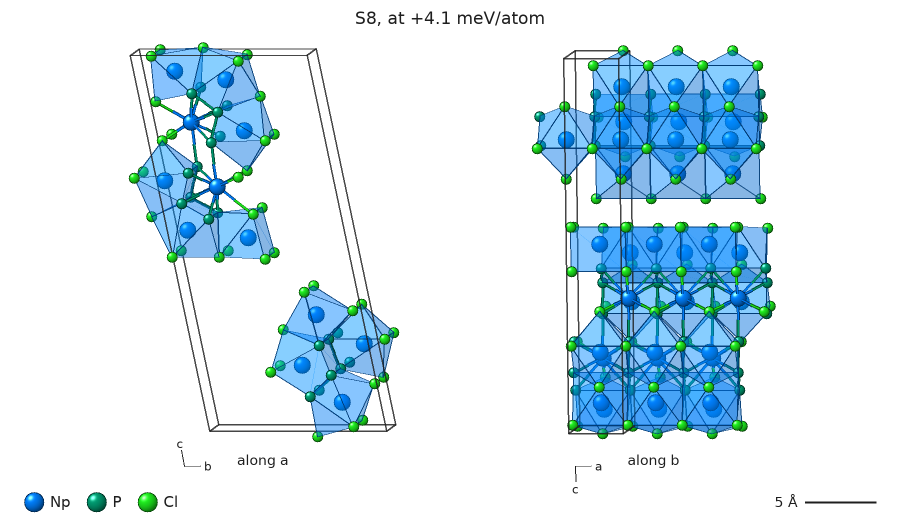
S8, at +4.1 meV/atom, seen along a (left) and along b (right), with its conventional cell outlined. Polyhedra are drawn round Np where four to nine neighbours enclose it.

S9, with 28 atoms in the cell that was calculated:
P1; a 3.863, b 11.232, c 21.663, α 86.4, β 89.7, γ 90.0
Np 0.983 0.859 0.639
Np 0.485 0.228 0.576
Np 0.480 0.149 0.748
Np 0.482 0.478 0.686
Np 0.480 0.861 0.139
Np 0.983 0.229 0.075
Np 0.978 0.151 0.247
Np 0.980 0.480 0.185
P 0.983 0.107 0.654
P 0.982 0.295 0.680
P 0.985 0.415 0.596
P 0.481 0.109 0.154
P 0.479 0.297 0.179
P 0.482 0.417 0.096
Cl 0.978 0.079 0.830
Cl 0.486 0.962 0.555
Cl 0.485 0.206 0.986
Cl 0.481 0.887 0.732
Cl 0.981 0.631 0.730
Cl 0.479 0.365 0.802
Cl 0.484 0.690 0.601
Cl 0.476 0.081 0.330
Cl 0.983 0.964 0.055
Cl 0.988 0.204 0.487
Cl 0.978 0.889 0.231
Cl 0.478 0.633 0.230
Cl 0.976 0.367 0.301
Cl 0.981 0.692 0.100
Np has 8 or 9 P/Cl at 2.71–3.13 Å; P–P contacts of 2.19–2.21 Å.
Volume 33.50 Å³/atom. Energy +4.2 meV/atom.
By those neighbours, the Np polyhedra share corners, edges and faces with one another and form sheets. All the bonds between cations and anions together form sheets.

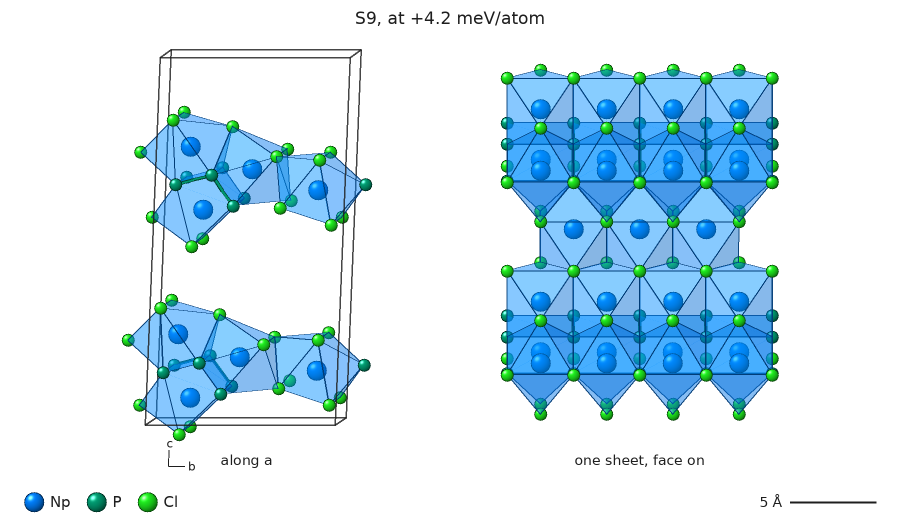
S9, at +4.2 meV/atom, seen along a (left) and as one sheet, face on (right), with its conventional cell outlined. Polyhedra are drawn round Np.

S10, with 42 atoms in the cell that was calculated:
P1; a 3.887, b 11.752, c 27.393, α 83.6, β 86.2, γ 81.5
Np 0.246 0.264 0.701
Np 0.380 0.089 0.589
Np 0.924 0.717 0.855
Np 0.385 0.941 0.717
Np 0.503 0.109 0.295
Np 0.635 0.915 0.191
Np 0.009 0.944 0.450
Np 0.635 0.779 0.324
Np 0.465 0.494 0.000
Np 0.584 0.362 0.878
Np 0.991 0.280 0.142
Np 0.610 0.166 0.998
P 0.798 0.102 0.746
P 0.833 0.112 0.665
P 0.923 0.940 0.639
P 0.050 0.951 0.345
P 0.051 0.079 0.219
P 0.100 0.915 0.267
P 0.024 0.319 0.035
P 0.000 0.502 0.920
P 0.064 0.322 0.954
Cl 0.953 0.766 0.746
Cl 0.507 0.577 0.815
Cl 0.591 0.773 0.430
Cl 0.673 0.427 0.700
Cl 0.892 0.143 0.517
Cl 0.497 0.897 0.527
Cl 0.360 0.892 0.826
Cl 0.196 0.619 0.346
Cl 0.272 0.319 0.600
Cl 0.192 0.849 0.131
Cl 0.925 0.258 0.321
Cl 0.714 0.694 0.233
Cl 0.444 0.313 0.216
Cl 0.452 0.104 0.417
Cl 0.176 0.003 0.009
Cl 0.578 0.120 0.111
Cl 0.142 0.315 0.809
Cl 0.887 0.634 0.032
Cl 0.681 0.127 0.901
Cl 0.383 0.737 0.928
Cl 0.428 0.451 0.112
Np has 8 to 10 P/Cl at 2.70–3.26 Å (uncounted ones from 3.31); P–P contacts of 2.20–2.21 Å.
Volume 29.25 Å³/atom. Energy +4.3 meV/atom.
By those neighbours, the Np polyhedra share corners, edges and faces with one another and form a three-dimensional network. All the bonds between cations and anions together form a three-dimensional network.

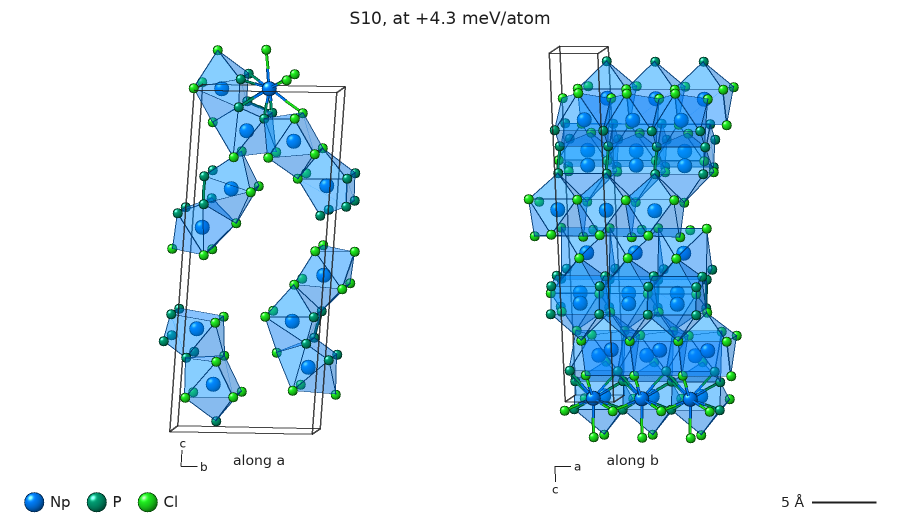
S10, at +4.3 meV/atom, seen along a (left) and along b (right), with its conventional cell outlined. Polyhedra are drawn round Np where four to nine neighbours enclose it.

S11, with 28 atoms in the cell that was calculated:
P1; a 3.866, b 11.225, c 22.061, α 82.4, β 90.0, γ 90.0
Np 0.500 0.311 0.358
Np 0.000 0.934 0.421
Np 0.000 0.037 0.251
Np 0.001 0.699 0.312
Np 0.000 0.129 0.864
Np 0.500 0.752 0.927
Np 0.500 0.854 0.757
Np 0.500 0.517 0.818
P 0.501 0.065 0.343
P 0.500 0.882 0.318
P 0.500 0.749 0.401
P 0.000 0.883 0.849
P 0.000 0.699 0.824
P 0.000 0.567 0.907
Cl 0.500 0.118 0.169
Cl 0.000 0.197 0.442
Cl 0.000 0.763 0.015
Cl 0.000 0.296 0.267
Cl 0.500 0.551 0.269
Cl 0.000 0.828 0.198
Cl 0.000 0.475 0.397
Cl 0.000 0.936 0.675
Cl 0.500 0.015 0.947
Cl 0.500 0.945 0.509
Cl 0.500 0.114 0.773
Cl 0.000 0.369 0.774
Cl 0.499 0.645 0.704
Cl 0.500 0.293 0.902
Np has 8 or 9 P/Cl at 2.71–3.13 Å; P–P contacts of 2.19–2.21 Å.
Volume 33.89 Å³/atom. Energy +4.4 meV/atom.
By those neighbours, the Np polyhedra share corners, edges and faces with one another and form sheets. All the bonds between cations and anions together form sheets.

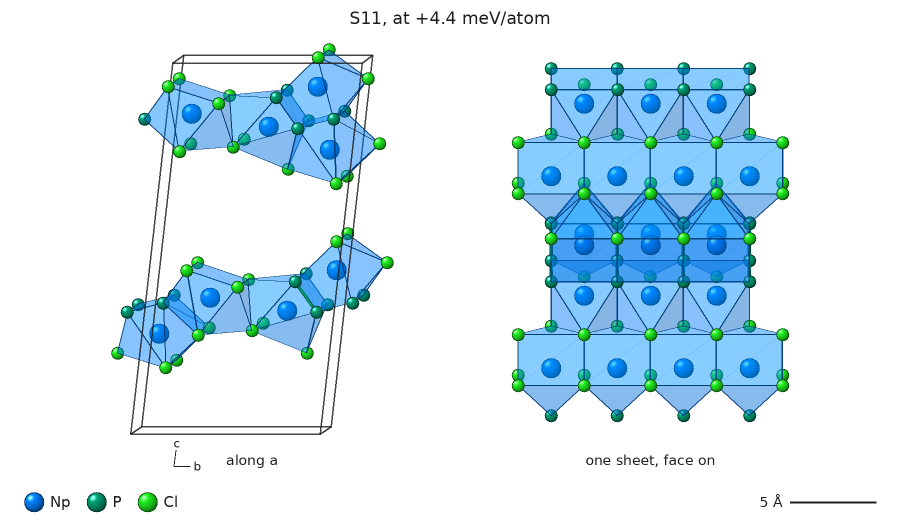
S11, at +4.4 meV/atom, seen along a (left) and as one sheet, face on (right), with its conventional cell outlined. Polyhedra are drawn round Np.

S12, with 28 atoms in the cell that was calculated:
P1; a 3.862, b 11.225, c 21.812, α 92.5, β 90.2, γ 90.0
Np 0.687 0.643 0.639
Np 0.185 0.277 0.577
Np 0.188 0.349 0.747
Np 0.187 0.023 0.686
Np 0.520 0.139 0.139
Np 0.019 0.774 0.076
Np 0.021 0.846 0.247
Np 0.020 0.519 0.185
P 0.686 0.394 0.654
P 0.687 0.206 0.680
P 0.685 0.089 0.597
P 0.520 0.891 0.154
P 0.521 0.702 0.179
P 0.519 0.585 0.096
Cl 0.689 0.416 0.829
Cl 0.185 0.543 0.556
Cl 0.517 0.800 0.987
Cl 0.188 0.612 0.731
Cl 0.688 0.868 0.730
Cl 0.189 0.131 0.801
Cl 0.186 0.813 0.601
Cl 0.522 0.912 0.329
Cl 0.018 0.040 0.055
Cl 0.684 0.303 0.488
Cl 0.021 0.108 0.231
Cl 0.521 0.364 0.229
Cl 0.022 0.628 0.300
Cl 0.019 0.310 0.101
Np has 8 or 9 P/Cl at 2.71–3.13 Å; P–P contacts of 2.19–2.21 Å.
Volume 33.74 Å³/atom. Energy +4.6 meV/atom.
By those neighbours, the Np polyhedra share corners, edges and faces with one another and form sheets. All the bonds between cations and anions together form sheets.

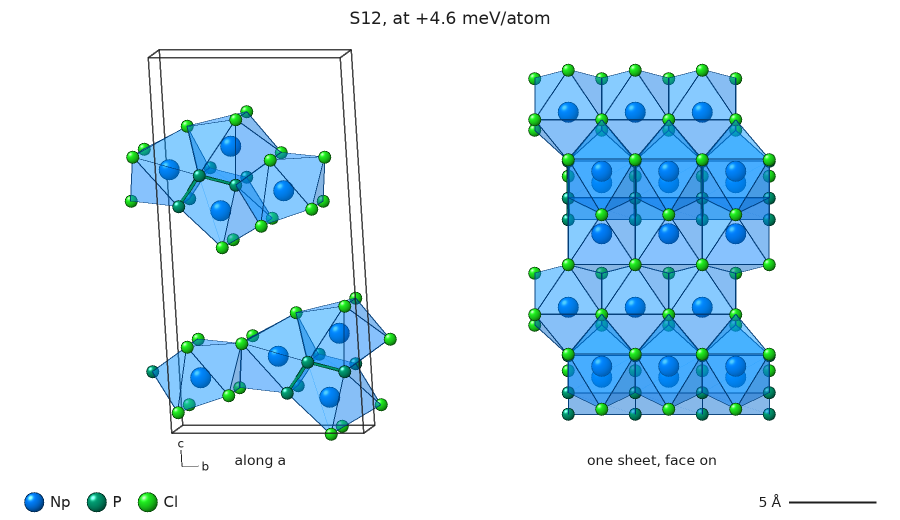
S12, at +4.6 meV/atom, seen along a (left) and as one sheet, face on (right), with its conventional cell outlined. Polyhedra are drawn round Np.

S13, with 28 atoms in the cell that was calculated:
P1; a 3.862, b 11.225, c 22.414, α 85.8, β 86.6, γ 90.0
Np 0.317 0.355 0.636
Np 0.839 0.724 0.575
Np 0.782 0.642 0.742
Np 0.802 0.972 0.681
Np 0.443 0.871 0.140
Np 0.964 0.240 0.079
Np 0.907 0.159 0.246
Np 0.928 0.488 0.185
P 0.313 0.602 0.651
P 0.303 0.789 0.676
P 0.332 0.911 0.595
P 0.439 0.118 0.155
P 0.429 0.305 0.180
P 0.458 0.427 0.099
Cl 0.254 0.571 0.822
Cl 0.845 0.459 0.555
Cl 0.494 0.219 0.992
Cl 0.787 0.381 0.726
Cl 0.287 0.125 0.724
Cl 0.763 0.857 0.794
Cl 0.829 0.186 0.599
Cl 0.380 0.087 0.326
Cl 0.971 0.975 0.059
Cl 0.368 0.703 0.488
Cl 0.913 0.897 0.230
Cl 0.413 0.641 0.228
Cl 0.889 0.374 0.298
Cl 0.955 0.703 0.103
Np has 8 or 9 P/Cl at 2.71–3.13 Å; P–P contacts of 2.19–2.21 Å.
Volume 34.56 Å³/atom. Energy +4.6 meV/atom.
By those neighbours, the Np polyhedra share corners, edges and faces with one another and form sheets. All the bonds between cations and anions together form sheets.

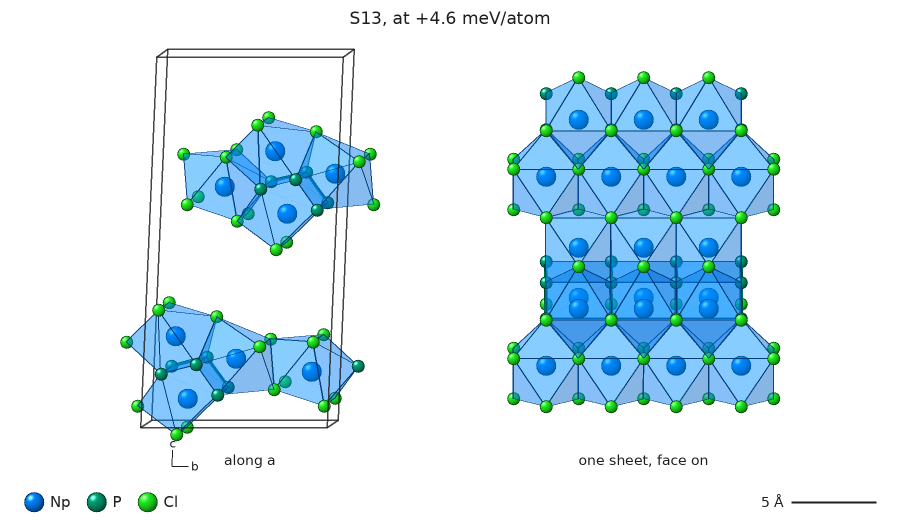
S13, at +4.6 meV/atom, seen along a (left) and as one sheet, face on (right), with its conventional cell outlined. Polyhedra are drawn round Np.

S14, with 42 atoms in the cell that was calculated:
P1; a 3.903, b 11.934, c 26.249, α 100.2, β 90.0, γ 90.8
Np 0.988 0.525 0.183
Np 0.002 0.846 0.256
Np 0.991 0.601 0.331
Np 0.998 0.771 0.107
Np 0.972 0.191 0.519
Np 0.981 0.405 0.644
Np 0.969 0.091 0.650
Np 0.487 0.521 0.492
Np 0.476 0.266 0.805
Np 0.487 0.507 0.931
Np 0.475 0.200 0.942
Np 0.489 0.581 0.794
P 0.492 0.605 0.115
P 0.494 0.654 0.259
P 0.497 0.732 0.186
P 0.479 0.360 0.563
P 0.474 0.208 0.600
P 0.982 0.403 0.764
P 0.476 0.270 0.685
P 0.980 0.319 0.893
P 0.985 0.466 0.849
Cl 0.502 0.868 0.057
Cl 0.482 0.388 0.013
Cl 0.508 0.998 0.291
Cl 0.482 0.362 0.155
Cl 0.007 0.967 0.175
Cl 0.984 0.405 0.263
Cl 0.972 0.095 0.987
Cl 0.980 0.359 0.452
Cl 0.001 0.827 0.360
Cl 0.488 0.571 0.683
Cl 0.469 0.105 0.451
Cl 0.993 0.659 0.454
Cl 0.964 0.983 0.548
Cl 0.990 0.596 0.569
Cl 0.486 0.483 0.374
Cl 0.995 0.730 0.780
Cl 0.992 0.623 0.995
Cl 0.970 0.107 0.759
Cl 0.495 0.704 0.892
Cl 0.469 0.062 0.853
Cl 0.463 0.939 0.660
Np has 6 to 10 P/Cl at 2.60–3.25 Å; P–P contacts of 2.18–2.27 Å.
Volume 28.65 Å³/atom. Energy +6.0 meV/atom.
By those neighbours, the Np polyhedra share corners, edges and faces with one another and form sheets. All the bonds between cations and anions together form sheets.

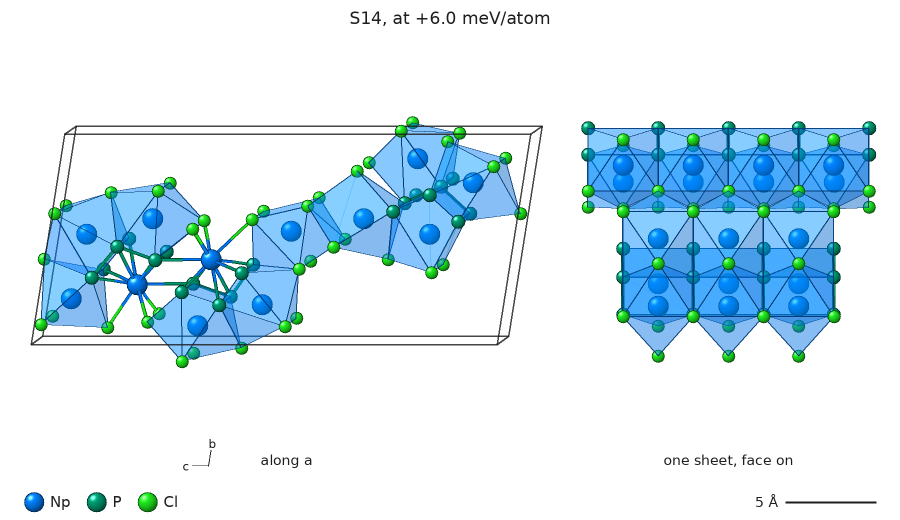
S14, at +6.0 meV/atom, seen along a (left) and as one sheet, face on (right), with its conventional cell outlined. Polyhedra are drawn round Np where four to nine neighbours enclose it.

S15, with 28 atoms in the cell that was calculated:
P1; a 3.879, b 11.183, c 17.543, α 86.6, β 83.7, γ 80.1
Np 0.135 0.017 0.713
Np 0.955 0.200 0.894
Np 0.609 0.833 0.948
Np 0.971 0.364 0.697
Np 0.213 0.326 0.242
Np 0.022 0.569 0.388
Np 0.661 0.195 0.480
Np 0.084 0.657 0.174
P 0.507 0.215 0.775
P 0.565 0.035 0.835
P 0.580 0.190 0.649
P 0.596 0.537 0.270
P 0.627 0.385 0.357
P 0.685 0.472 0.153
Cl 0.373 0.268 0.993
Cl 0.863 0.440 0.844
Cl 0.189 0.784 0.837
Cl 0.217 0.026 0.536
Cl 0.735 0.858 0.669
Cl 0.402 0.531 0.669
Cl 0.051 0.374 0.523
Cl 0.432 0.663 0.476
Cl 0.956 0.785 0.306
Cl 0.247 0.133 0.368
Cl 0.166 0.660 0.006
Cl 0.814 0.165 0.199
Cl 0.524 0.826 0.126
Cl 0.004 0.992 0.002
Np has 8 or 9 P/Cl at 2.70–3.15 Å; P–P contacts of 2.19–2.22 Å.
Volume 26.60 Å³/atom. Energy +6.0 meV/atom.
By those neighbours, the Np polyhedra share corners, edges and faces with one another and form sheets. All the bonds between cations and anions together form sheets.

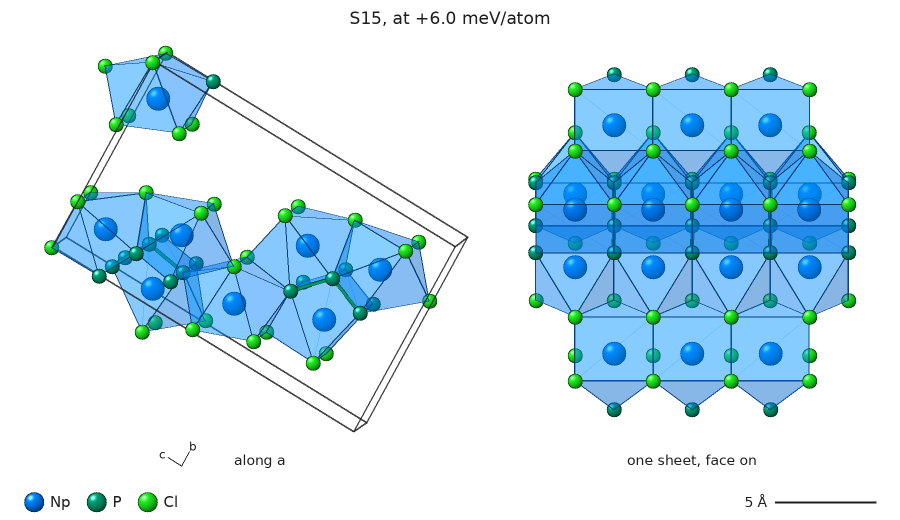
S15, at +6.0 meV/atom, seen along a (left) and as one sheet, face on (right), with its conventional cell outlined. Polyhedra are drawn round Np.

S16, with 56 atoms in the cell that was calculated:
P1; a 7.970, b 13.684, c 14.062, α 107.8, β 92.8, γ 90.3
Np 0.828 0.499 0.793
Np 0.483 0.227 0.112
Np 0.345 0.456 0.680
Np 0.716 0.435 0.497
Np 0.078 0.751 0.796
Np 0.886 0.424 0.178
Np 0.452 0.730 0.611
Np 0.971 0.687 0.499
Np 0.330 0.999 0.796
Np 0.889 0.747 0.119
Np 0.849 0.957 0.685
Np 0.221 0.934 0.499
Np 0.575 0.254 0.796
Np 0.417 0.920 0.177
Np 0.951 0.229 0.609
Np 0.470 0.185 0.499
P 0.648 0.342 0.645
P 0.607 0.579 0.674
P 0.009 0.425 0.616
P 0.898 0.593 0.646
P 0.787 0.761 0.677
P 0.189 0.606 0.617
P 0.149 0.843 0.648
P 0.109 0.080 0.677
P 0.514 0.927 0.620
P 0.399 0.093 0.648
P 0.284 0.260 0.676
P 0.690 0.106 0.619
Cl 0.635 0.357 0.024
Cl 0.520 0.471 0.869
Cl 0.771 0.222 0.416
Cl 0.825 0.210 0.138
Cl 0.373 0.372 0.469
Cl 0.422 0.808 0.822
Cl 0.594 0.398 0.274
Cl 0.412 0.018 0.022
Cl 0.547 0.726 0.141
Cl 0.990 0.467 0.382
Cl 0.928 0.534 0.031
Cl 0.634 0.618 0.444
Cl 0.164 0.572 0.850
Cl 0.397 0.140 0.262
Cl 0.204 0.358 0.149
Cl 0.025 0.963 0.877
Cl 0.276 0.721 0.420
Cl 0.169 0.810 0.029
Cl 0.877 0.875 0.472
Cl 0.920 0.311 0.823
Cl 0.134 0.865 0.268
Cl 0.801 0.712 0.913
Cl 0.315 0.207 0.916
Cl 0.499 0.968 0.384
Cl 0.758 0.941 0.158
Cl 0.131 0.110 0.440
Cl 0.671 0.079 0.856
Cl 0.902 0.644 0.269
Np has 7 to 9 P/Cl at 2.70–3.29 Å; P–P contacts of 2.38–2.39 Å.
Volume 26.04 Å³/atom. Energy +6.3 meV/atom.
By those neighbours, the Np polyhedra share corners, edges and faces with one another and form a three-dimensional network. All the bonds between cations and anions together form a three-dimensional network.

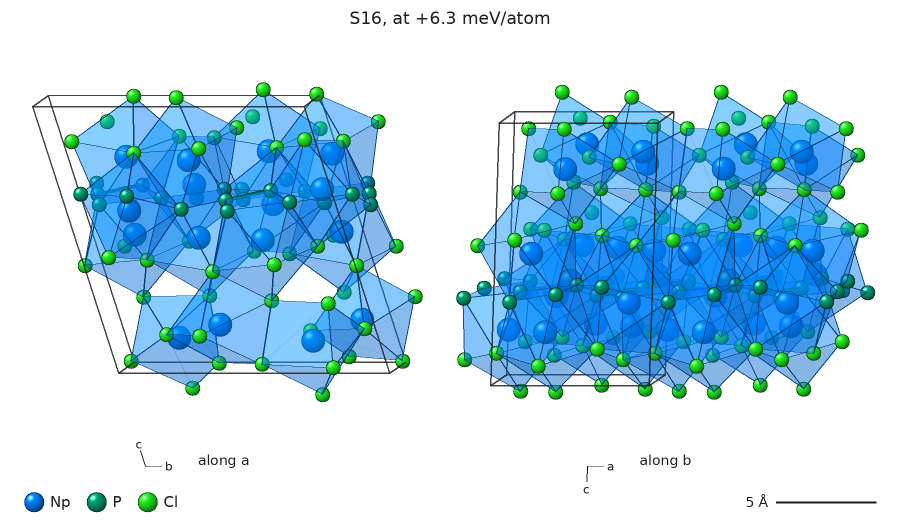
S16, at +6.3 meV/atom, seen along a (left) and along b (right), with its conventional cell outlined. Polyhedra are drawn round Np.

S17, with 28 atoms in the cell that was calculated:
P1; a 3.878, b 11.299, c 20.209, α 103.6, β 90.0, γ 99.9
Np 0.016 0.320 0.629
Np 0.186 0.661 0.637
Np 0.613 0.513 0.009
Np 0.131 0.549 0.801
Np 0.090 0.465 0.223
Np 0.250 0.787 0.185
Np 0.564 0.415 0.434
Np 0.234 0.755 0.369
P 0.540 0.368 0.741
P 0.593 0.473 0.583
P 0.620 0.529 0.696
P 0.638 0.560 0.329
P 0.653 0.590 0.156
P 0.703 0.693 0.263
Cl 0.684 0.656 0.897
Cl 0.207 0.701 0.037
Cl 0.766 0.821 0.621
Cl 0.426 0.141 0.594
Cl 0.245 0.778 0.772
Cl 0.987 0.262 0.477
Cl 0.060 0.407 0.905
Cl 0.795 0.876 0.452
Cl 0.161 0.609 0.479
Cl 0.823 0.933 0.153
Cl 0.501 0.287 0.186
Cl 0.332 0.952 0.311
Cl 0.042 0.370 0.056
Cl 0.015 0.317 0.333
Np has 8 to 10 P/Cl at 2.71–3.27 Å; P–P contacts of 2.19–2.22 Å.
Volume 30.25 Å³/atom. Energy +6.4 meV/atom.
By those neighbours, the Np polyhedra share corners, edges and faces with one another and form sheets. All the bonds between cations and anions together form sheets.

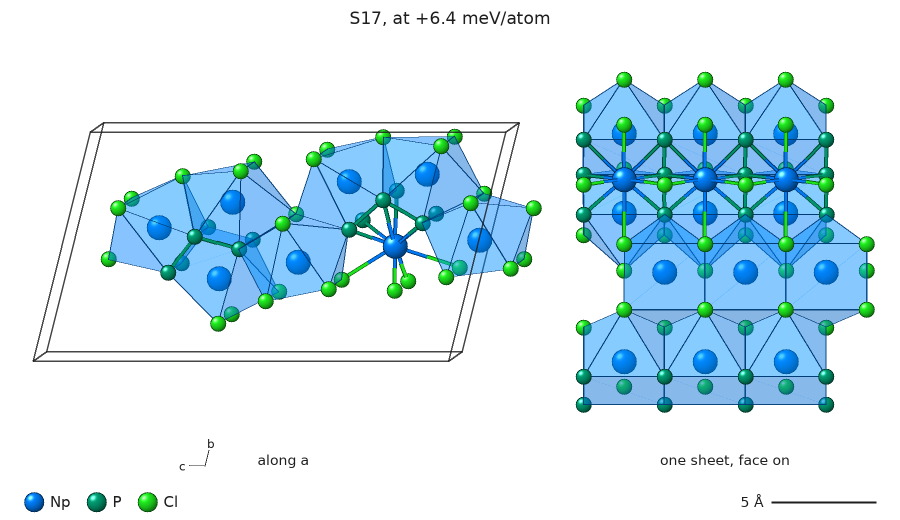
S17, at +6.4 meV/atom, seen along a (left) and as one sheet, face on (right), with its conventional cell outlined. Polyhedra are drawn round Np where four to nine neighbours enclose it.

S18, with 42 atoms in the cell that was calculated:
P1; a 3.878, b 12.981, c 27.034, α 99.3, β 91.4, γ 90.7
Np 0.090 0.363 0.828
Np 0.065 0.070 0.755
Np 0.063 0.297 0.686
Np 0.091 0.130 0.898
Np 0.983 0.957 0.457
Np 0.958 0.710 0.360
Np 0.959 0.972 0.315
Np 0.483 0.691 0.518
Np 0.428 0.737 0.183
Np 0.402 0.462 0.092
Np 0.403 0.712 0.041
Np 0.427 0.480 0.235
P 0.597 0.287 0.894
P 0.572 0.247 0.754
P 0.580 0.173 0.825
P 0.473 0.793 0.434
P 0.467 0.900 0.378
P 0.934 0.647 0.242
P 0.452 0.802 0.303
P 0.910 0.642 0.104
P 0.918 0.546 0.167
Cl 0.597 0.056 0.954
Cl 0.382 0.514 0.996
Cl 0.554 0.931 0.721
Cl 0.600 0.513 0.853
Cl 0.072 0.951 0.833
Cl 0.081 0.477 0.746
Cl 0.896 0.774 0.983
Cl 0.994 0.851 0.544
Cl 0.049 0.093 0.654
Cl 0.448 0.550 0.342
Cl 0.497 0.067 0.512
Cl 0.990 0.617 0.577
Cl 0.979 0.116 0.402
Cl 0.968 0.583 0.453
Cl 0.554 0.342 0.623
Cl 0.928 0.363 0.269
Cl 0.889 0.333 0.047
Cl 0.938 0.897 0.210
Cl 0.406 0.321 0.157
Cl 0.421 0.878 0.109
Cl 0.459 0.094 0.285
Np has 6 to 10 P/Cl at 2.61–3.22 Å; P–P contacts of 2.19–2.26 Å.
Volume 31.96 Å³/atom. Energy +6.8 meV/atom.
By those neighbours, the Np polyhedra share corners, edges and faces with one another and form chains. All the bonds between cations and anions together form chains.

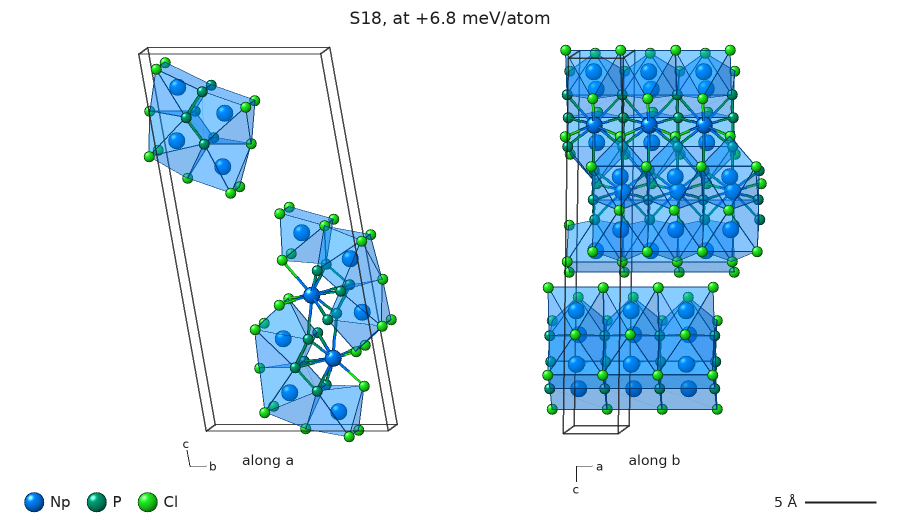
S18, at +6.8 meV/atom, seen along a (left) and along b (right), with its conventional cell outlined. Polyhedra are drawn round Np where four to nine neighbours enclose it.

S19, with 42 atoms in the cell that was calculated:
P1; a 3.907, b 12.724, c 27.204, α 80.0, β 88.3, γ 89.3
Np 0.978 0.405 0.179
Np 0.982 0.088 0.220
Np 0.954 0.270 0.314
Np 0.005 0.222 0.081
Np 0.094 0.882 0.531
Np 0.080 0.642 0.646
Np 0.064 0.931 0.667
Np 0.110 0.600 0.511
Np 0.539 0.752 0.816
Np 0.525 0.515 0.931
Np 0.510 0.796 0.951
Np 0.555 0.464 0.796
P 0.495 0.367 0.105
P 0.470 0.257 0.240
P 0.489 0.222 0.161
P 0.595 0.702 0.562
P 0.580 0.831 0.610
P 0.053 0.632 0.771
P 0.566 0.762 0.691
P 0.024 0.693 0.901
P 0.039 0.564 0.852
Cl 0.519 0.156 0.024
Cl 0.504 0.612 0.015
Cl 0.484 0.941 0.239
Cl 0.473 0.560 0.171
Cl 0.002 0.018 0.129
Cl 0.956 0.472 0.274
Cl 0.997 0.888 0.997
Cl 0.116 0.782 0.447
Cl 0.962 0.059 0.324
Cl 0.576 0.492 0.689
Cl 0.601 0.993 0.476
Cl 0.623 0.507 0.465
Cl 0.078 0.058 0.576
Cl 0.097 0.461 0.594
Cl 0.440 0.282 0.381
Cl 0.063 0.328 0.778
Cl 0.017 0.398 0.989
Cl 0.042 0.901 0.773
Cl 0.540 0.337 0.888
Cl 0.521 0.933 0.868
Cl 0.555 0.066 0.685
Np has 6 to 10 P/Cl at 2.61–3.39 Å; P–P contacts of 2.18–2.26 Å.
Volume 31.70 Å³/atom. Energy +7.5 meV/atom.
By those neighbours, the Np polyhedra share corners, edges and faces with one another and form chains. All the bonds between cations and anions together form chains.

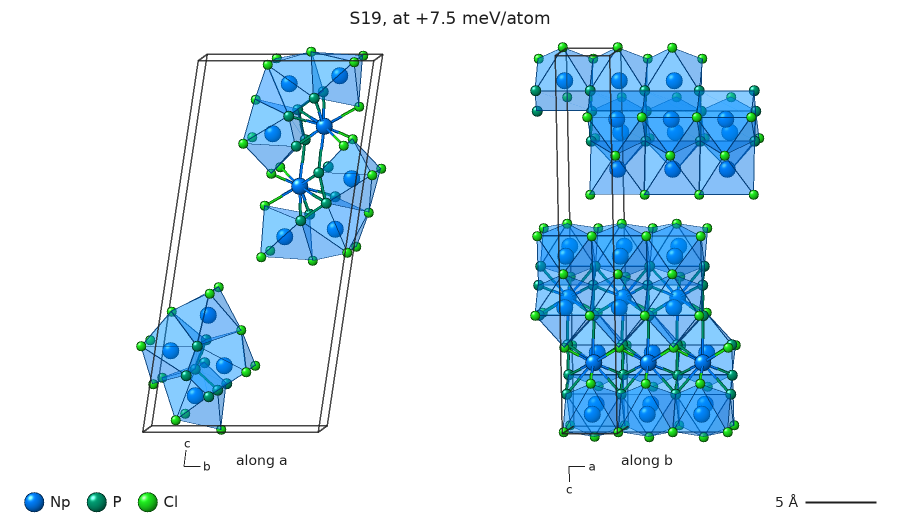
S19, at +7.5 meV/atom, seen along a (left) and along b (right), with its conventional cell outlined. Polyhedra are drawn round Np where four to nine neighbours enclose it.

S20, with 42 atoms in the cell that was calculated:
P1; a 3.891, b 13.126, c 26.781, α 80.7, β 86.0, γ 89.6
Np 0.895 0.413 0.176
Np 0.883 0.108 0.215
Np 0.833 0.284 0.313
Np 0.947 0.235 0.075
Np 0.189 0.890 0.537
Np 0.139 0.674 0.650
Np 0.122 0.947 0.675
Np 0.718 0.624 0.489
Np 0.561 0.735 0.810
Np 0.515 0.509 0.918
Np 0.985 0.786 0.966
Np 0.582 0.461 0.779
P 0.433 0.376 0.099
P 0.370 0.271 0.237
P 0.409 0.237 0.156
P 0.676 0.729 0.571
P 0.652 0.857 0.616
P 0.087 0.627 0.760
P 0.614 0.783 0.697
P 0.026 0.667 0.887
P 0.052 0.545 0.839
Cl 0.477 0.173 0.016
Cl 0.472 0.630 0.000
Cl 0.377 0.964 0.235
Cl 0.397 0.564 0.166
Cl 0.929 0.038 0.123
Cl 0.848 0.479 0.271
Cl 0.457 0.869 0.021
Cl 0.231 0.769 0.453
Cl 0.834 0.080 0.321
Cl 0.634 0.513 0.669
Cl 0.716 0.987 0.476
Cl 0.768 0.547 0.409
Cl 0.164 0.065 0.581
Cl 0.197 0.501 0.538
Cl 0.300 0.290 0.382
Cl 0.097 0.333 0.755
Cl 0.987 0.407 0.982
Cl 0.070 0.894 0.785
Cl 0.542 0.336 0.873
Cl 0.516 0.880 0.896
Cl 0.608 0.076 0.698
Np has 6 to 10 P/Cl at 2.51–3.22 Å; P–P contacts of 2.18–2.26 Å.
Volume 32.05 Å³/atom. Energy +7.7 meV/atom.
By those neighbours, the Np polyhedra share corners, edges and faces with one another and form chains. All the bonds between cations and anions together form chains.

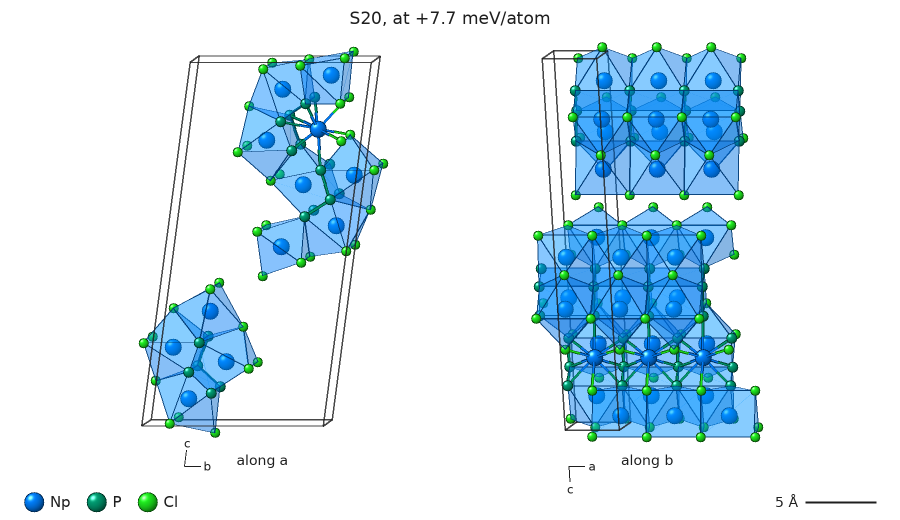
S20, at +7.7 meV/atom, seen along a (left) and along b (right), with its conventional cell outlined. Polyhedra are drawn round Np where four to nine neighbours enclose it.

S21, with 42 atoms in the cell that was calculated:
P1; a 3.889, b 12.951, c 27.796, α 77.8, β 86.2, γ 88.3
Np 0.970 0.421 0.173
Np 0.919 0.687 0.223
Np 0.905 0.421 0.309
Np 0.984 0.691 0.084
Np 0.256 0.572 0.539
Np 0.189 0.673 0.658
Np 0.215 0.379 0.667
Np 0.741 0.880 0.508
Np 0.641 0.454 0.807
Np 0.575 0.571 0.921
Np 0.093 0.251 0.951
Np 0.617 0.755 0.792
P 0.493 0.528 0.102
P 0.431 0.505 0.237
P 0.455 0.614 0.162
P 0.724 0.697 0.580
P 0.724 0.526 0.616
P 0.145 0.610 0.765
P 0.687 0.519 0.697
P 0.106 0.445 0.884
P 0.106 0.613 0.845
Cl 0.497 0.808 0.030
Cl 0.561 0.370 0.993
Cl 0.395 0.812 0.248
Cl 0.491 0.279 0.158
Cl 0.944 0.841 0.138
Cl 0.944 0.266 0.262
Cl 0.585 0.114 0.998
Cl 0.271 0.772 0.466
Cl 0.879 0.616 0.326
Cl 0.662 0.812 0.685
Cl 0.789 0.536 0.477
Cl 0.756 0.034 0.436
Cl 0.261 0.356 0.571
Cl 0.209 0.953 0.561
Cl 0.382 0.347 0.374
Cl 0.110 0.904 0.777
Cl 0.039 0.607 0.988
Cl 0.170 0.322 0.774
Cl 0.568 0.785 0.888
Cl 0.629 0.227 0.880
Cl 0.723 0.230 0.682
Np has 6 to 10 P/Cl at 2.50–3.20 Å; P–P contacts of 2.18–2.26 Å.
Volume 32.51 Å³/atom. Energy +7.9 meV/atom.

S22, with 28 atoms in the cell that was calculated:
P1; a 7.915, b 7.930, c 14.039, α 87.0, β 74.3, γ 60.7
Np 0.255 0.944 0.822
Np 0.225 0.325 0.003
Np 0.337 0.386 0.710
Np 0.278 0.401 0.326
Np 0.808 0.773 0.893
Np 0.721 0.337 0.006
Np 0.839 0.386 0.711
Np 0.807 0.190 0.392
P 0.030 0.358 0.857
P 0.505 0.079 0.829
P 0.200 0.634 0.886
P 0.531 0.358 0.858
P 0.863 0.084 0.830
P 0.555 0.639 0.888
Cl 0.402 0.465 0.485
Cl 0.256 0.124 0.629
Cl 0.815 0.601 0.080
Cl 0.653 0.369 0.235
Cl 0.095 0.047 0.032
Cl 0.961 0.668 0.682
Cl 0.566 0.042 0.359
Cl 0.948 0.412 0.473
Cl 0.756 0.145 0.597
Cl 0.292 0.543 0.128
Cl 0.121 0.223 0.240
Cl 0.584 0.065 0.063
Cl 0.488 0.655 0.655
Cl 0.081 0.806 0.362
Np has 7 to 9 P/Cl at 2.70–3.24 Å; P–P contacts of 2.39 Å.
Volume 26.30 Å³/atom. Energy +9.8 meV/atom.

S23, with 28 atoms in the cell that was calculated:
P1; a 3.889, b 11.524, c 18.274, α 80.5, β 89.9, γ 80.4
Np 0.520 0.079 0.744
Np 0.634 0.847 0.918
Np 0.960 0.195 0.956
Np 0.684 0.749 0.724
Np 0.237 0.637 0.203
Np 0.362 0.381 0.366
Np 0.713 0.681 0.441
Np 0.393 0.323 0.164
P 0.125 0.869 0.799
P 0.047 0.023 0.860
P 0.093 0.934 0.680
P 0.841 0.426 0.248
P 0.770 0.567 0.320
P 0.801 0.509 0.131
Cl 0.381 0.353 0.003
Cl 0.741 0.632 0.871
Cl 0.424 0.271 0.844
Cl 0.673 0.774 0.564
Cl 0.943 0.238 0.683
Cl 0.264 0.589 0.708
Cl 0.295 0.514 0.493
Cl 0.918 0.265 0.454
Cl 0.464 0.179 0.300
Cl 0.140 0.829 0.377
Cl 0.542 0.029 0.015
Cl 0.651 0.811 0.181
Cl 0.971 0.167 0.128
Cl 0.179 0.754 0.018
Np has 6 to 9 P/Cl at 2.64–3.11 Å; P–P contacts of 2.18–2.24 Å.
Volume 28.44 Å³/atom. Energy +9.8 meV/atom.

S24, with 42 atoms in the cell that was calculated:
P1; a 3.895, b 11.515, c 28.412, α 98.0, β 90.1, γ 99.7
Np 0.110 0.275 0.293
Np 0.035 0.123 0.407
Np 0.328 0.712 0.148
Np 0.945 0.945 0.284
Np 0.522 0.111 0.717
Np 0.415 0.893 0.807
Np 0.944 0.958 0.565
Np 0.355 0.777 0.673
Np 0.712 0.485 0.006
Np 0.645 0.346 0.120
Np 0.103 0.269 0.864
Np 0.544 0.147 0.000
P 0.523 0.102 0.254
P 0.538 0.129 0.332
P 0.453 0.959 0.360
P 0.945 0.958 0.662
P 0.001 0.067 0.788
P 0.921 0.905 0.734
P 0.122 0.305 0.969
P 0.216 0.491 0.082
P 0.124 0.305 0.046
Cl 0.356 0.765 0.255
Cl 0.758 0.570 0.183
Cl 0.357 0.784 0.567
Cl 0.692 0.439 0.290
Cl 0.582 0.215 0.467
Cl 0.943 0.943 0.471
Cl 0.917 0.891 0.179
Cl 0.775 0.617 0.642
Cl 0.152 0.355 0.388
Cl 0.878 0.817 0.862
Cl 0.098 0.263 0.693
Cl 0.305 0.673 0.754
Cl 0.624 0.313 0.795
Cl 0.527 0.125 0.581
Cl 0.961 0.980 0.984
Cl 0.521 0.103 0.891
Cl 0.122 0.300 0.186
Cl 0.284 0.630 0.977
Cl 0.524 0.104 0.092
Cl 0.837 0.731 0.077
Cl 0.690 0.444 0.898
Np has 6 to 10 P/Cl at 2.65–3.21 Å; P–P contacts of 2.20–2.22 Å.
Volume 29.60 Å³/atom. Energy +10.2 meV/atom.

S25, with 28 atoms in the cell that was calculated:
P1; a 3.836, b 11.382, c 19.117, α 104.7, β 90.6, γ 98.7
Np 0.535 0.906 0.731
Np 0.496 0.796 0.902
Np 0.168 0.173 0.930
Np 0.381 0.560 0.714
Np 0.165 0.139 0.245
Np 0.086 0.943 0.379
Np 0.757 0.314 0.466
Np 0.006 0.789 0.172
P 0.963 0.734 0.786
P 0.053 0.931 0.845
P 0.946 0.714 0.669
P 0.576 0.934 0.265
P 0.659 0.111 0.349
P 0.586 0.970 0.158
Cl 0.992 0.775 0.004
Cl 0.381 0.543 0.856
Cl 0.662 0.175 0.822
Cl 0.334 0.478 0.550
Cl 0.084 0.021 0.669
Cl 0.799 0.381 0.686
Cl 0.192 0.164 0.509
Cl 0.560 0.874 0.461
Cl 0.976 0.705 0.295
Cl 0.279 0.376 0.374
Cl 0.748 0.343 0.993
Cl 0.730 0.289 0.209
Cl 0.427 0.619 0.121
Cl 0.616 0.051 0.998
Np has 7 to 9 P/Cl at 2.71–3.17 Å; P–P contacts of 2.19–2.21 Å.
Volume 28.47 Å³/atom. Energy +10.5 meV/atom.

S26, with 28 atoms in the cell that was calculated:
P1; a 3.845, b 11.203, c 20.078, α 106.1, β 90.1, γ 99.8
Np 0.559 0.999 0.016
Np 0.475 0.826 0.156
Np 0.167 0.212 0.229
Np 0.381 0.640 0.961
Np 0.114 0.111 0.551
Np 0.053 0.984 0.706
Np 0.746 0.372 0.757
Np 0.939 0.756 0.524
P 0.516 0.916 0.484
P 0.625 0.131 0.658
P 0.526 0.930 0.596
P 0.967 0.815 0.939
P 0.055 0.990 0.120
P 0.962 0.800 0.045
Cl 0.349 0.577 0.480
Cl 0.178 0.234 0.807
Cl 0.536 0.948 0.795
Cl 0.677 0.238 0.498
Cl 0.350 0.574 0.083
Cl 0.687 0.255 0.135
Cl 0.344 0.569 0.809
Cl 0.787 0.451 0.919
Cl 0.592 0.060 0.272
Cl 0.946 0.766 0.236
Cl 0.131 0.144 0.978
Cl 0.924 0.722 0.653
Cl 0.249 0.381 0.655
Cl 0.747 0.372 0.307
Np has 7 to 9 P/Cl at 2.71–3.14 Å; P–P contacts of 2.19–2.21 Å.
Volume 29.20 Å³/atom. Energy +10.6 meV/atom.

The lowest state's formation energy from the elements is -1.357 eV per atom. It lies at +74.3 meV/atom against the lowest mixture of the competing phases that were tried. At 0 K in this potential, Np4P3Cl7 is unstable against decomposition into NpCl3, NpP2 and Np3P4. In this potential, at 100, 200, 300, 450, 600 and 750 K Np4P3Cl7 is unstable, and would split into Np3P4, NpCl3 and NpP2; at 900 K it is unstable, and would split into Np3P4 and NpCl4 gas.
